# The melt: density, structure, diffusion and viscosity: BaZn3Au5, polymorph S248

BaZn3Au5 is treated as an alloy, with no charges.

Classical molecular dynamics of the melt in a learned interatomic potential, with diffusion from mean squared displacements and viscosity from the Green–Kubo relation. A melt has no memory of a polymorph, so this holds for the composition. The box holds 216 atoms for 82 ps, so the melt cannot part into two liquids or lose a gas as a real one might, and diffusion in so small a box is somewhat too slow. The nuclei are classical, and the potential has no explicit electrons.

A box of 216 atoms was melted at 1553 K and drawn out into a cube. Copies were run at 1.05, 1.2 and 1.35 times 1100 K, from which a slab of polymorph S248 showed signs of melting beside its melt in the runs on the crystal. The melting point may lie well below that. Each settled for 12 ps and was measured for 20 ps at zero pressure, and then ran for 50 ps at its mean volume with a weak thermostat. The time step was 3 fs.

A run is left out if it swelled to over 2.5 times the volume of the crystal at rest, as when something boils off, or if its volume drifted steadily by over 6% from the first three tenths of the measured stretch to the last three. So is any run hotter than one that swelled.

| T (K) | Volume over the crystal's | Drift (%) | Kept |
| --- | --- | --- | --- |
| 1160 | 1.09 ± 0.01 | -0.8 | yes |
| 1320 | 1.11 ± 0.01 | -0.1 | yes |
| 1480 | 1.13 ± 0.01 | 0.4 | yes |

## Density and heat capacity

The enthalpy is measured from the crystal at rest, whose volume is 19.92 Å³ per atom. Errors are from five blocks, and are doubled, since a melt's blocks are correlated. The density is 1.66054 × 146.478/V, where 146.478 is the mean atomic mass.

| T set (K) | T found (K) | Enthalpy (meV/atom) | V (Å³/atom) | Density (g/cm³) |
| --- | --- | --- | --- | --- |
| 1160 | 1183 | 443.8 ± 9.1 | 21.72 ± 0.11 | 11.199 ± 0.059 |
| 1320 | 1322 | 492.4 ± 6.4 | 22.06 ± 0.04 | 11.028 ± 0.018 |
| 1480 | 1476 | 545.9 ± 6.4 | 22.48 ± 0.10 | 10.822 ± 0.049 |

A melt that is still settling, or boiling, shows a drift. These are successive tenths of each measured stretch, as the enthalpy and V.

| Tenth | 1160 K | 1320 K | 1480 K |
| --- | --- | --- | --- |
| 1 | 440.0, 21.76 | 508.9, 22.02 | 540.1, 22.32 |
| 2 | 454.8, 21.91 | 499.5, 22.12 | 554.9, 22.51 |
| 3 | 457.7, 21.79 | 488.9, 22.07 | 558.4, 22.70 |
| 4 | 462.5, 21.96 | 485.0, 21.99 | 553.4, 22.39 |
| 5 | 439.4, 21.65 | 486.4, 22.14 | 551.1, 22.30 |
| 6 | 436.4, 21.59 | 490.6, 22.10 | 524.2, 22.33 |
| 7 | 435.2, 21.60 | 489.2, 22.00 | 538.3, 22.39 |
| 8 | 439.5, 21.74 | 486.9, 22.07 | 557.8, 22.82 |
| 9 | 424.5, 21.50 | 488.6, 21.93 | 536.1, 22.42 |
| 10 | 447.9, 21.69 | 500.2, 22.13 | 544.5, 22.58 |

A straight line's slope is Σ (T − T̄) y / Σ (T − T̄)², with the temperatures found, and its error is from the points' errors or their scatter, whichever is larger. With y = ln V the expansion is 5.03/42962 = 117 ± 24 × 10⁻⁶/K, and with y the enthalpy the heat capacity is 14969/42962 = 0.3484 meV/K per atom, or 4.04 ± 0.44 k.

## Structure

g(r) is the density of one element's atoms at a distance r from another's, over their mean density. It was gathered in steps of 0.05 Å, and is printed in steps of 0.1 Å from the first that isn't empty.

At 1160 K:

| r (Å) | Zn–Zn | Zn–Ba | Zn–Au | Ba–Ba | Ba–Au | Au–Au |
| --- | --- | --- | --- | --- | --- | --- |
| 2.15 | 0.02 | 0 | 0.01 | 0 | 0 | 0 |
| 2.25 | 0.12 | 0 | 0.15 | 0 | 0 | 0 |
| 2.35 | 0.41 | 0 | 1.07 | 0 | 0 | 0.01 |
| 2.45 | 0.93 | 0 | 2.76 | 0 | 0 | 0.17 |
| 2.55 | 1.40 | 0 | 3.96 | 0 | 0 | 0.90 |
| 2.65 | 1.63 | 0 | 3.95 | 0 | 0.01 | 1.90 |
| 2.75 | 1.70 | 0.01 | 3.24 | 0 | 0.07 | 2.47 |
| 2.85 | 1.65 | 0.05 | 2.46 | 0 | 0.29 | 2.40 |
| 2.95 | 1.43 | 0.15 | 1.80 | 0 | 0.82 | 1.95 |
| 3.05 | 1.33 | 0.40 | 1.34 | 0 | 1.61 | 1.58 |
| 3.15 | 1.12 | 0.87 | 1.00 | 0.01 | 2.51 | 1.20 |
| 3.25 | 1.00 | 1.29 | 0.79 | 0.03 | 2.96 | 0.96 |
| 3.35 | 0.91 | 1.75 | 0.69 | 0.05 | 3.18 | 0.80 |
| 3.45 | 0.81 | 2.08 | 0.58 | 0.09 | 3.03 | 0.71 |
| 3.55 | 0.81 | 2.24 | 0.52 | 0.23 | 2.69 | 0.67 |
| 3.65 | 0.75 | 2.25 | 0.50 | 0.33 | 2.31 | 0.63 |
| 3.75 | 0.71 | 2.14 | 0.51 | 0.43 | 1.84 | 0.64 |
| 3.85 | 0.72 | 1.89 | 0.49 | 0.65 | 1.55 | 0.63 |
| 3.95 | 0.74 | 1.67 | 0.51 | 0.77 | 1.21 | 0.65 |
| 4.05 | 0.76 | 1.43 | 0.53 | 0.82 | 1.00 | 0.71 |
| 4.15 | 0.82 | 1.29 | 0.60 | 1.19 | 0.88 | 0.79 |
| 4.25 | 0.88 | 1.15 | 0.63 | 1.09 | 0.76 | 0.81 |
| 4.35 | 0.92 | 1.01 | 0.70 | 1.05 | 0.65 | 0.93 |
| 4.45 | 0.98 | 0.94 | 0.79 | 1.11 | 0.62 | 1.01 |
| 4.55 | 1.10 | 0.87 | 0.90 | 0.92 | 0.55 | 1.03 |
| 4.65 | 1.14 | 0.82 | 0.95 | 0.84 | 0.53 | 1.14 |
| 4.75 | 1.15 | 0.78 | 1.06 | 0.83 | 0.50 | 1.17 |
| 4.85 | 1.20 | 0.85 | 1.10 | 0.73 | 0.52 | 1.23 |
| 4.95 | 1.24 | 0.86 | 1.17 | 0.68 | 0.58 | 1.22 |
| 5.05 | 1.24 | 0.91 | 1.21 | 0.63 | 0.60 | 1.24 |
| 5.15 | 1.19 | 0.97 | 1.22 | 0.64 | 0.67 | 1.20 |
| 5.25 | 1.13 | 1.02 | 1.19 | 0.68 | 0.76 | 1.15 |
| 5.35 | 1.07 | 1.11 | 1.17 | 0.63 | 0.81 | 1.09 |
| 5.45 | 0.97 | 1.16 | 1.12 | 0.53 | 0.92 | 1.04 |
| 5.55 | 0.89 | 1.18 | 1.05 | 0.66 | 1.00 | 1.01 |
| 5.65 | 0.86 | 1.28 | 1.00 | 0.81 | 1.08 | 0.96 |
| 5.75 | 0.83 | 1.21 | 0.96 | 1.04 | 1.16 | 0.93 |
| 5.85 | 0.84 | 1.22 | 0.92 | 1.15 | 1.18 | 0.93 |
| 5.95 | 0.79 | 1.14 | 0.93 | 1.29 | 1.21 | 0.89 |

At 1320 K:

| r (Å) | Zn–Zn | Zn–Ba | Zn–Au | Ba–Ba | Ba–Au | Au–Au |
| --- | --- | --- | --- | --- | --- | --- |
| 2.15 | 0.02 | 0 | 0.01 | 0 | 0 | 0 |
| 2.25 | 0.20 | 0 | 0.22 | 0 | 0 | 0 |
| 2.35 | 0.56 | 0 | 1.20 | 0 | 0 | 0.01 |
| 2.45 | 1.16 | 0 | 2.71 | 0 | 0 | 0.24 |
| 2.55 | 1.56 | 0 | 3.74 | 0 | 0 | 0.98 |
| 2.65 | 1.77 | 0 | 3.71 | 0 | 0.01 | 1.94 |
| 2.75 | 1.78 | 0.02 | 3.04 | 0 | 0.11 | 2.48 |
| 2.85 | 1.75 | 0.05 | 2.35 | 0 | 0.39 | 2.33 |
| 2.95 | 1.49 | 0.21 | 1.78 | 0 | 0.97 | 1.96 |
| 3.05 | 1.31 | 0.48 | 1.29 | 0 | 1.77 | 1.53 |
| 3.15 | 1.20 | 0.87 | 1.04 | 0.01 | 2.46 | 1.18 |
| 3.25 | 1.08 | 1.29 | 0.86 | 0.04 | 2.87 | 0.96 |
| 3.35 | 0.92 | 1.63 | 0.69 | 0.06 | 2.93 | 0.81 |
| 3.45 | 0.85 | 1.83 | 0.65 | 0.07 | 2.84 | 0.73 |
| 3.55 | 0.83 | 2.02 | 0.57 | 0.26 | 2.53 | 0.71 |
| 3.65 | 0.81 | 2.01 | 0.54 | 0.40 | 2.15 | 0.67 |
| 3.75 | 0.76 | 1.80 | 0.54 | 0.57 | 1.76 | 0.64 |
| 3.85 | 0.79 | 1.72 | 0.55 | 0.70 | 1.52 | 0.67 |
| 3.95 | 0.75 | 1.55 | 0.57 | 0.96 | 1.25 | 0.67 |
| 4.05 | 0.80 | 1.37 | 0.60 | 0.97 | 1.06 | 0.70 |
| 4.15 | 0.85 | 1.25 | 0.63 | 1.29 | 0.89 | 0.76 |
| 4.25 | 0.91 | 1.11 | 0.68 | 1.17 | 0.79 | 0.83 |
| 4.35 | 0.95 | 1.02 | 0.76 | 1.18 | 0.73 | 0.91 |
| 4.45 | 0.98 | 0.89 | 0.81 | 1.13 | 0.65 | 0.98 |
| 4.55 | 1.08 | 0.86 | 0.87 | 1.17 | 0.60 | 1.03 |
| 4.65 | 1.15 | 0.82 | 0.97 | 1.08 | 0.60 | 1.06 |
| 4.75 | 1.14 | 0.85 | 1.05 | 0.90 | 0.55 | 1.12 |
| 4.85 | 1.18 | 0.80 | 1.13 | 0.83 | 0.56 | 1.17 |
| 4.95 | 1.18 | 0.91 | 1.19 | 0.92 | 0.56 | 1.19 |
| 5.05 | 1.21 | 0.91 | 1.22 | 0.82 | 0.60 | 1.22 |
| 5.15 | 1.17 | 0.93 | 1.20 | 0.77 | 0.70 | 1.20 |
| 5.25 | 1.12 | 0.97 | 1.20 | 0.70 | 0.75 | 1.14 |
| 5.35 | 1.05 | 1.03 | 1.16 | 0.62 | 0.81 | 1.12 |
| 5.45 | 0.97 | 1.14 | 1.10 | 0.72 | 0.89 | 1.07 |
| 5.55 | 0.97 | 1.12 | 1.06 | 0.85 | 0.96 | 1.02 |
| 5.65 | 0.92 | 1.16 | 0.99 | 0.89 | 1.08 | 1.00 |
| 5.75 | 0.83 | 1.17 | 0.97 | 1.02 | 1.10 | 0.95 |
| 5.85 | 0.85 | 1.19 | 0.93 | 1.19 | 1.10 | 0.93 |
| 5.95 | 0.83 | 1.15 | 0.92 | 1.35 | 1.14 | 0.94 |

At 1480 K:

| r (Å) | Zn–Zn | Zn–Ba | Zn–Au | Ba–Ba | Ba–Au | Au–Au |
| --- | --- | --- | --- | --- | --- | --- |
| 2.05 | 0.01 | 0 | 0 | 0 | 0 | 0 |
| 2.15 | 0.06 | 0 | 0.03 | 0 | 0 | 0 |
| 2.25 | 0.27 | 0 | 0.30 | 0 | 0 | 0 |
| 2.35 | 0.68 | 0 | 1.34 | 0 | 0 | 0.04 |
| 2.45 | 1.18 | 0 | 2.70 | 0 | 0 | 0.31 |
| 2.55 | 1.64 | 0 | 3.45 | 0 | 0 | 1.13 |
| 2.65 | 1.78 | 0 | 3.41 | 0 | 0.02 | 1.97 |
| 2.75 | 1.71 | 0.03 | 2.88 | 0 | 0.15 | 2.35 |
| 2.85 | 1.63 | 0.13 | 2.25 | 0 | 0.47 | 2.24 |
| 2.95 | 1.46 | 0.28 | 1.75 | 0 | 1.02 | 1.85 |
| 3.05 | 1.28 | 0.59 | 1.36 | 0.01 | 1.82 | 1.48 |
| 3.15 | 1.13 | 0.96 | 1.05 | 0.01 | 2.43 | 1.21 |
| 3.25 | 1.08 | 1.31 | 0.90 | 0.05 | 2.79 | 1.00 |
| 3.35 | 1.00 | 1.61 | 0.73 | 0.13 | 2.87 | 0.88 |
| 3.45 | 0.91 | 1.80 | 0.69 | 0.17 | 2.64 | 0.79 |
| 3.55 | 0.89 | 1.87 | 0.65 | 0.27 | 2.41 | 0.69 |
| 3.65 | 0.84 | 1.81 | 0.60 | 0.40 | 2.07 | 0.68 |
| 3.75 | 0.79 | 1.72 | 0.61 | 0.57 | 1.79 | 0.70 |
| 3.85 | 0.82 | 1.65 | 0.58 | 0.70 | 1.54 | 0.67 |
| 3.95 | 0.84 | 1.48 | 0.60 | 0.78 | 1.24 | 0.69 |
| 4.05 | 0.84 | 1.34 | 0.62 | 0.88 | 1.09 | 0.71 |
| 4.15 | 0.85 | 1.24 | 0.67 | 1.14 | 0.91 | 0.78 |
| 4.25 | 0.87 | 1.05 | 0.72 | 1.24 | 0.80 | 0.83 |
| 4.35 | 0.91 | 1.00 | 0.78 | 1.18 | 0.75 | 0.90 |
| 4.45 | 0.98 | 0.95 | 0.82 | 1.11 | 0.66 | 0.94 |
| 4.55 | 1.03 | 0.91 | 0.88 | 1.15 | 0.60 | 1.01 |
| 4.65 | 1.09 | 0.87 | 0.98 | 1.00 | 0.63 | 1.06 |
| 4.75 | 1.14 | 0.85 | 1.04 | 0.93 | 0.59 | 1.10 |
| 4.85 | 1.12 | 0.87 | 1.10 | 0.95 | 0.59 | 1.15 |
| 4.95 | 1.20 | 0.90 | 1.14 | 0.82 | 0.64 | 1.18 |
| 5.05 | 1.15 | 0.91 | 1.15 | 0.83 | 0.66 | 1.19 |
| 5.15 | 1.13 | 0.91 | 1.18 | 0.91 | 0.70 | 1.17 |
| 5.25 | 1.10 | 1.03 | 1.16 | 0.86 | 0.76 | 1.17 |
| 5.35 | 1.09 | 1.07 | 1.13 | 0.77 | 0.82 | 1.15 |
| 5.45 | 0.99 | 1.15 | 1.07 | 0.84 | 0.93 | 1.07 |
| 5.55 | 0.95 | 1.18 | 1.05 | 0.95 | 0.97 | 1.04 |
| 5.65 | 0.92 | 1.19 | 1.01 | 0.88 | 1.07 | 0.99 |
| 5.75 | 0.88 | 1.18 | 0.96 | 1.07 | 1.09 | 0.95 |
| 5.85 | 0.83 | 1.15 | 0.95 | 1.15 | 1.10 | 0.92 |
| 5.95 | 0.85 | 1.14 | 0.93 | 1.21 | 1.09 | 0.95 |

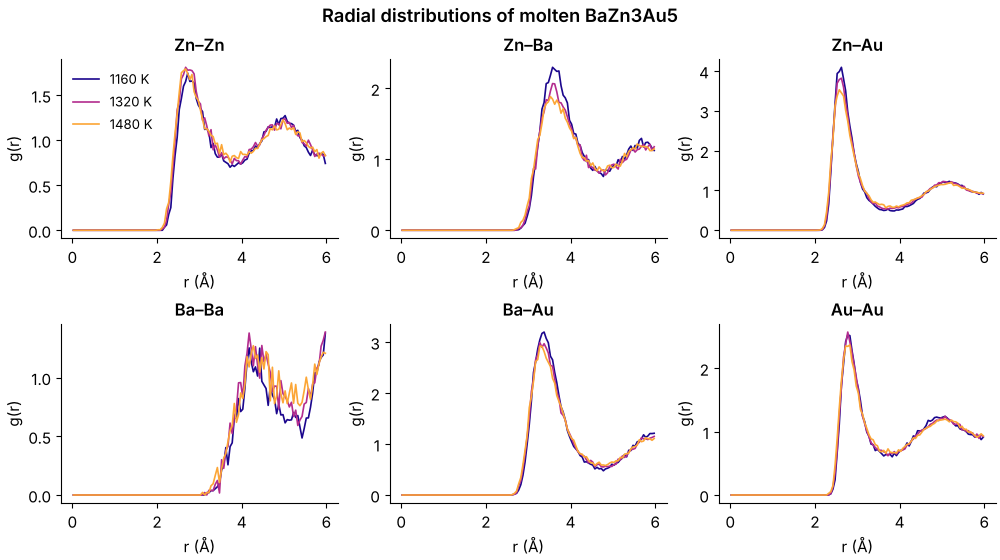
The radial distribution of each pair of elements in molten BaZn3Au5, at 1160, 1320 and 1480 K.

The number of neighbours is the integral of 4πr²ρ g(r) out to the minimum after the first peak, on the finer steps. A peak under 0.8 doesn't count, and a pair is left out unless g(r), smoothed, then falls to under 1 and under 0.6 of the peak within the range gathered.

| T (K) | Pair | Peak (Å) | Height | Minimum (Å) | Of the second round the first | Of the first round the second |
| --- | --- | --- | --- | --- | --- | --- |
| 1160 | Zn–Zn | 2.73 | 1.7 | 3.80 | 2.93 | 2.93 |
| 1320 | Zn–Zn | 2.68 | 1.8 | 4.00 | 3.53 | 3.53 |
| 1480 | Zn–Zn | 2.68 | 1.8 | 3.75 | 2.96 | 2.96 |
| 1160 | Zn–Ba | 3.58 | 2.3 | 4.75 | 2.34 | 7.01 |
| 1320 | Zn–Ba | 3.58 | 2.1 | 4.85 | 2.29 | 6.86 |
| 1480 | Zn–Ba | 3.53 | 1.9 | 4.80 | 2.16 | 6.49 |
| 1160 | Zn–Au | 2.62 | 4.1 | 3.90 | 6.74 | 4.05 |
| 1320 | Zn–Au | 2.62 | 3.8 | 3.75 | 6.23 | 3.74 |
| 1480 | Zn–Au | 2.58 | 3.5 | 3.90 | 6.50 | 3.90 |
| 1160 | Ba–Ba | 4.17 | 1.3 | 5.45 | 1.93 | 1.93 |
| 1320 | Ba–Ba | 4.17 | 1.4 | 5.35 | 2.07 | 2.07 |
| 1160 | Ba–Au | 3.38 | 3.2 | 4.80 | 12.51 | 2.50 |
| 1320 | Ba–Au | 3.28 | 3.0 | 4.85 | 12.54 | 2.51 |
| 1480 | Ba–Au | 3.28 | 2.9 | 4.85 | 12.26 | 2.45 |
| 1160 | Au–Au | 2.78 | 2.5 | 3.85 | 5.14 | 5.14 |
| 1320 | Au–Au | 2.78 | 2.6 | 3.75 | 4.82 | 4.82 |
| 1480 | Au–Au | 2.83 | 2.4 | 3.90 | 5.23 | 5.23 |

## Diffusion

The mean squared displacement of Zn, in Å²:

| Time (ps) | 1160 K | 1320 K | 1480 K |
| --- | --- | --- | --- |
| 0.1 | 0.26 | 0.30 | 0.36 |
| 0.2 | 0.50 | 0.59 | 0.73 |
| 0.3 | 0.69 | 0.84 | 1.06 |
| 0.4 | 0.87 | 1.07 | 1.38 |
| 0.7 | 1.32 | 1.70 | 2.29 |
| 1.2 | 1.98 | 2.71 | 3.77 |
| 1.9 | 2.87 | 4.06 | 5.83 |
| 3.1 | 4.41 | 6.33 | 9.23 |
| 5.0 | 6.84 | 9.82 | 14.71 |
| 7.5 | 10.07 | 14.48 | 21.85 |
| 10.0 | 13.02 | 18.85 | 28.76 |
| 12.5 | 15.83 | 23.26 | 35.83 |
| 15.0 | 18.86 | 27.49 | 43.52 |
| 17.5 | 22.01 | 31.85 | 49.97 |
| 20.0 | 24.66 | 36.03 | 56.13 |

The mean squared displacement of Ba, in Å²:

| Time (ps) | 1160 K | 1320 K | 1480 K |
| --- | --- | --- | --- |
| 0.1 | 0.16 | 0.19 | 0.21 |
| 0.2 | 0.37 | 0.44 | 0.50 |
| 0.3 | 0.45 | 0.54 | 0.64 |
| 0.4 | 0.52 | 0.63 | 0.78 |
| 0.7 | 0.77 | 0.97 | 1.24 |
| 1.2 | 1.11 | 1.48 | 1.96 |
| 1.9 | 1.56 | 2.18 | 2.95 |
| 3.1 | 2.39 | 3.38 | 4.64 |
| 5.0 | 3.69 | 5.11 | 7.29 |
| 7.5 | 5.35 | 7.43 | 10.93 |
| 10.0 | 6.90 | 9.20 | 14.54 |
| 12.5 | 8.51 | 11.15 | 18.08 |
| 15.0 | 9.89 | 13.36 | 22.49 |
| 17.5 | 11.15 | 15.55 | 26.85 |
| 20.0 | 12.97 | 18.68 | 30.97 |

The mean squared displacement of Au, in Å²:

| Time (ps) | 1160 K | 1320 K | 1480 K |
| --- | --- | --- | --- |
| 0.1 | 0.12 | 0.13 | 0.15 |
| 0.2 | 0.33 | 0.38 | 0.44 |
| 0.3 | 0.54 | 0.62 | 0.74 |
| 0.4 | 0.71 | 0.84 | 1.02 |
| 0.7 | 1.10 | 1.38 | 1.78 |
| 1.2 | 1.66 | 2.23 | 2.97 |
| 1.9 | 2.41 | 3.40 | 4.61 |
| 3.1 | 3.68 | 5.36 | 7.36 |
| 5.0 | 5.69 | 8.45 | 11.58 |
| 7.5 | 8.25 | 12.69 | 17.30 |
| 10.0 | 10.60 | 16.47 | 22.93 |
| 12.5 | 12.92 | 20.78 | 28.68 |
| 15.0 | 15.20 | 25.05 | 34.66 |
| 17.5 | 17.57 | 29.15 | 40.07 |
| 20.0 | 19.64 | 33.89 | 45.06 |

D is a sixth of the slope between a tenth and four tenths of the run, with an error from resampling the atoms. The table has it in 10⁻⁵ cm²/s, which is a tenth of an Å²/ps.

| Element | 1160 K | 1320 K | 1480 K |
| --- | --- | --- | --- |
| Zn | 1.98 ± 0.13 | 2.90 ± 0.21 | 4.64 ± 0.34 |
| Ba | 1.01 ± 0.16 | 1.45 ± 0.18 | 2.63 ± 0.35 |
| Au | 1.55 ± 0.09 | 2.80 ± 0.16 | 3.74 ± 0.21 |

## Viscosity

The viscosity is V/kT times the integral of a shear stress's correlation with itself. Five independent shear stresses were followed, each in two halves of the run, and the error is the standard error of those ten. The table has the integral in mPa s against its upper limit.

| Limit (ps) | 1160 K | 1320 K | 1480 K |
| --- | --- | --- | --- |
| 0.2 | 2.50 ± 0.22 | 2.52 ± 0.15 | 2.19 ± 0.10 |
| 0.4 | 3.21 ± 0.35 | 3.23 ± 0.30 | 2.62 ± 0.12 |
| 0.6 | 3.57 ± 0.46 | 3.54 ± 0.38 | 2.75 ± 0.20 |
| 0.8 | 3.90 ± 0.56 | 3.64 ± 0.46 | 2.76 ± 0.26 |
| 1.0 | 4.29 ± 0.68 | 3.67 ± 0.58 | 2.86 ± 0.33 |
| 1.2 | 4.53 ± 0.80 | 3.65 ± 0.65 | 2.88 ± 0.38 |
| 1.4 | 4.72 ± 0.88 | 3.75 ± 0.69 | 3.19 ± 0.41 |
| 1.6 | 4.86 ± 0.95 | 3.82 ± 0.70 | 3.53 ± 0.44 |
| 1.8 | 5.06 ± 1.00 | 3.90 ± 0.78 | 3.57 ± 0.45 |
| 2.0 | 5.16 ± 1.07 | 3.99 ± 0.86 | 3.78 ± 0.50 |
| 2.2 | 5.20 ± 1.18 | 4.02 ± 0.93 | 3.93 ± 0.55 |
| 2.4 | 5.27 ± 1.24 | 4.10 ± 0.94 | 3.99 ± 0.58 |
| 2.6 | 5.38 ± 1.26 | 4.13 ± 0.93 | 3.94 ± 0.62 |
| 2.8 | 5.41 ± 1.31 | 4.11 ± 0.93 | 3.95 ± 0.64 |
| 3.0 | 5.55 ± 1.40 | 4.09 ± 0.90 | 4.14 ± 0.70 |
| 3.2 | 5.78 ± 1.44 | 4.06 ± 0.89 | 4.20 ± 0.74 |
| 3.4 | 5.95 ± 1.45 | 4.08 ± 0.88 | 4.23 ± 0.78 |
| 3.6 | 5.98 ± 1.43 | 4.21 ± 0.86 | 4.31 ± 0.82 |
| 3.8 | 6.13 ± 1.46 | 4.18 ± 0.90 | 4.27 ± 0.86 |
| 4.0 | 6.34 ± 1.51 | 4.07 ± 0.98 | 4.26 ± 0.91 |

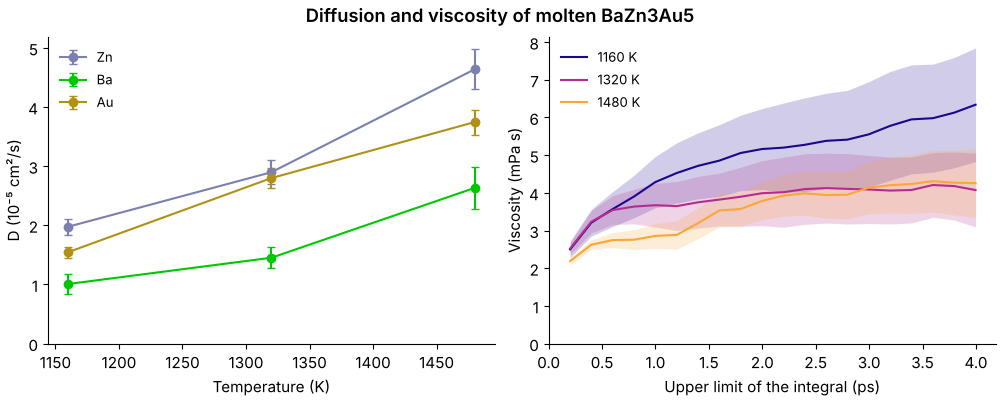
Each element's diffusion coefficient in molten BaZn3Au5 against temperature (left), and the Green–Kubo integral of its shear stress with its standard error (right). Its noise grows with the limit, so a viscosity is read from the first stretch that rises by under 15%, if there is one, and leaves out any later drift.

Noise grows with the limit, so the value taken is the mean over the first stretch, from 0.6, 1, 1.4 or 2 ps to twice that, in which the integral rises by under 15%. Half that stretch's change is added to its error in quadrature. Failing such a stretch the last is used, and gives only a lower limit if the rise is larger than the error. At 1160 K it is 5.13 ± 1.17 mPa s, from 1.4 to 2.8 ps. At 1320 K it is 3.62 ± 0.52 mPa s, from 0.6 to 1.2 ps. At 1480 K it is 2.81 ± 0.30 mPa s, from 0.6 to 1.2 ps.
